# Electron–phonon coupling and superconductivity: Y12ZnSn4, polymorph F2

Y12ZnSn4 is treated as an alloy, with no charges.

## Electron–phonon coupling and superconductivity of Y12ZnSn4 in polymorph F2

Structure: F2-2 (Cm), 34 atoms; these results are for that ordering alone

Phonons scatter a metal's electrons between states at the Fermi level, and the strength λ of that scattering sets their extra mass and whether they pair. It is λ = N Σ ⟨|∂H/∂q|²⟩/ω², summed over the modes of a supercell, where N is its density of states for one spin, q is a mode's mass-weighted amplitude, and the mean is over pairs of states at the Fermi level.

The modes are sorted by frequency into groups. A group's modes are displaced together, each by A/ω with a random sign, so that the mean square change ΔH of the Hamiltonian is A² times the group's sum, apart from cross terms that average out over patterns of signs. A is set so that no atom moves by more than 0.04 Å. VASP calculates each arrangement forward and reversed. Its Hamiltonian is rebuilt among the states at rest within 2 eV of the Fermi level, from its levels and the overlaps of the smooth orbitals, and ΔH is half the difference of the two.

Gaussians stand for the Fermi surface, and their width is their standard deviation. S is the weighted sum of |ΔH|² over pairs of different states, and P their weight. Pairs that lie too close in wave vector for the supercell to tell apart have the rest of the weight, n² − P, where n is the mesh's own density of states. They take D, the variance of the states' own shifts. So the mean square is [S + (n² − P) D]/n², or S/P where P exceeds n².

The modes are those of the learned potential PET-MAD. The same runs correct their stiffness: r is DFT's restoring work on a group, −Σ F·u over the atoms' forces and displacements, over the potential's, which is A² for each mode. A group's coupling is then λ = N × mean square/(A² r), and its frequency is the potential's times √r.

### The density of states

The electron density of the primitive cell of 34 atoms was converged on a mesh of 3×3×3, in r²SCAN+rVV10:

```
ENCUT = 500
EDIFF = 3.3999999999999996e-06
NBANDS = 231
ISMEAR = 0
SIGMA = 0.15
METAGGA = R2SCAN
LUSE_VDW = True
BPARAM = 11.95
CPARAM = 0.0093
ISYM = -1
```

```
       N       E                     dE             d eps       ncg     rms          rms(c)
DAV:   1    -0.711186516897E+03   -0.71119E+03   -0.10672E+01 11280   0.143E+01    0.747E+00
DAV:   2    -0.711185804932E+03    0.71196E-03   -0.11662E+00 13050   0.923E+00    0.656E+00
DAV:   3    -0.711201871271E+03   -0.16066E-01   -0.30958E-01 13440   0.362E+00    0.467E+00
DAV:   4    -0.711231747185E+03   -0.29876E-01   -0.28759E-01 13230   0.309E+00    0.154E+00
DAV:   5    -0.711217206141E+03    0.14541E-01   -0.84444E-02 12705   0.255E+00    0.380E-01
DAV:   6    -0.711218364552E+03   -0.11584E-02   -0.21712E-02 13440   0.921E-01    0.196E-01
DAV:   7    -0.711218508280E+03   -0.14373E-03   -0.37658E-03 13440   0.481E-01    0.118E-01
DAV:   8    -0.711218566806E+03   -0.58526E-04   -0.95994E-04 13440   0.205E-01    0.815E-02
DAV:   9    -0.711218536664E+03    0.30142E-04   -0.37692E-04 13440   0.143E-01    0.236E-02
DAV:  10    -0.711218524791E+03    0.11873E-04   -0.98870E-05  9075   0.723E-02    0.119E-02
DAV:  11    -0.711218523523E+03    0.12681E-05   -0.29711E-05  7185   0.447E-02
   1 F= -.71121852E+03 E0= -.71104709E+03  d E =-.342870E+00
 E-fermi :   3.8650
```

With that density and the kinetic-energy density held, the levels were found again on a mesh of 7×5×5, where the electrons fill them to 3.8649 eV. That mesh gives:

| Gaussians' width (eV) | States per eV, spin and cell at the Fermi level |
| --- | --- |
| 0.05 | 16.5696 |
| 0.1 | 15.3427 |
| 0.15 | 14.9740 |
| 0.2 | 14.9008 |
| 0.3 | 15.1988 |

With Gaussians of 0.1 eV, from −1 to +1 eV about the Fermi level in steps of 0.05 eV, it is:

```
17.092 16.510 15.781 15.310 15.217 15.414 15.700 15.840 15.682 15.271 14.796 14.445 14.349 14.591 15.142 15.814 16.337 16.542 16.427 16.036 15.343 14.359 13.318 12.620 12.543 13.084 14.089 15.445 17.045 18.653 19.938 20.694 20.981 21.001 20.839 20.367 19.436 18.096 16.622 15.361 14.533
```

λ and the Sommerfeld coefficient take the density of states at 0.05 eV, 0.975 per eV and atom, the narrowest width that agrees within a tenth with the 0.986 of the carriers' calculation, which interpolates the bands and smears them as at 300 K. Their difference is taken as its error, which that choice keeps under a tenth.

### The main supercell, of 68 atoms

Its vectors are 11.33, 11.37 and 17.28 Å long. The potential's phonons, in THz, are:

```
0.58 0.78 0.81 0.95 1.07 1.25 1.30 1.38 1.47 1.52 1.54 1.56 1.61 1.64 1.66 1.71
1.74 1.77 1.79 1.85 1.86 1.87 1.92 1.94 1.98 2.01 2.03 2.06 2.08 2.13 2.17 2.17
2.20 2.21 2.21 2.22 2.25 2.26 2.28 2.32 2.37 2.40 2.40 2.44 2.46 2.48 2.50 2.51
2.51 2.55 2.56 2.57 2.59 2.60 2.62 2.64 2.65 2.65 2.67 2.67 2.69 2.71 2.72 2.74
2.77 2.78 2.79 2.79 2.83 2.85 2.90 2.90 2.92 2.93 2.94 2.99 2.99 3.03 3.04 3.06
3.08 3.08 3.09 3.12 3.16 3.20 3.20 3.22 3.22 3.23 3.24 3.27 3.27 3.27 3.28 3.29
3.31 3.32 3.34 3.38 3.38 3.41 3.41 3.43 3.44 3.47 3.52 3.53 3.53 3.54 3.56 3.56
3.57 3.59 3.59 3.62 3.63 3.63 3.63 3.65 3.67 3.71 3.72 3.73 3.76 3.76 3.79 3.81
3.83 3.86 3.86 3.88 3.92 3.94 3.96 3.97 3.99 4.05 4.07 4.08 4.10 4.11 4.13 4.13
4.14 4.16 4.16 4.16 4.18 4.19 4.23 4.26 4.27 4.28 4.32 4.35 4.39 4.41 4.46 4.49
4.52 4.54 4.56 4.61 4.61 4.67 4.78 4.79 4.81 4.83 4.84 4.88 4.89 4.89 4.90 4.92
4.97 4.98 5.00 5.08 5.09 5.09 5.11 5.13 5.17 5.19 5.29 5.31 5.31 5.38 5.38 5.39
5.42 5.42 5.53 5.53 5.54 5.77 5.80 5.81 5.91
```

| Group | Modes | From (THz) | To (THz) | Geometric mean (THz) | Share on Zn | Share on Y | Share on Sn |
| --- | --- | --- | --- | --- | --- | --- | --- |
| 1 | 5 | 0.58 | 1.07 | 0.82 | 0.30 | 0.59 | 0.11 |
| 2 | 24 | 1.25 | 2.08 | 1.71 | 0.11 | 0.66 | 0.23 |
| 3 | 46 | 2.13 | 2.94 | 2.54 | 0.03 | 0.66 | 0.32 |
| 4 | 67 | 2.99 | 4.11 | 3.51 | 0.02 | 0.78 | 0.20 |
| 5 | 59 | 4.13 | 5.91 | 4.83 | 0.09 | 0.69 | 0.23 |

At rest, on a 3×3×2 mesh of 9 distinct wave vectors, VASP gave the lines below. Each batch of displaced runs had its own run at rest, so n and P can differ in their last digits from those shown.

```
       N       E                     dE             d eps       ncg     rms          rms(c)
DAV:   1    -0.142957851368E+04   -0.14296E+04   -0.34422E+01 14895   0.361E+01    0.305E+01
DAV:   2    -0.146432473951E+04   -0.34746E+02   -0.11581E+02 15600   0.300E+01    0.725E+01
DAV:   3    -0.141986187011E+04    0.44463E+02   -0.66092E+01 16605   0.287E+01    0.123E+01
DAV:   4    -0.142252388297E+04   -0.26620E+01   -0.58899E+00 15960   0.904E+00    0.147E+01
DAV:   5    -0.142262230090E+04   -0.98418E-01   -0.10142E+00 16740   0.431E+00    0.143E+01
DAV:   6    -0.142260188355E+04    0.20417E-01   -0.32733E-01 16740   0.386E+00    0.140E+01
DAV:   7    -0.142264674609E+04   -0.44863E-01   -0.12632E-01 16740   0.233E+00    0.146E+01
DAV:   8    -0.142266397885E+04   -0.17233E-01   -0.50057E-02 16740   0.880E-01    0.149E+01
DAV:   9    -0.142263961296E+04    0.24366E-01   -0.30574E-02 16695   0.997E-01    0.142E+01
DAV:  10    -0.142245764964E+04    0.18196E+00   -0.11880E+00 14625   0.773E+00    0.177E+01
DAV:  11    -0.142339918332E+04   -0.94153E+00   -0.41662E+00 15525   0.120E+01    0.452E+01
DAV:  12    -0.142332821981E+04    0.70964E-01   -0.97979E-01 15465   0.383E+00    0.454E+01
DAV:  13    -0.142339469293E+04   -0.66473E-01   -0.15073E-01 16725   0.151E+00    0.458E+01
DAV:  14    -0.142319240389E+04    0.20229E+00   -0.59804E-02 16605   0.118E+00    0.438E+01
DAV:  15    -0.142316906578E+04    0.23338E-01   -0.29090E-01 14985   0.334E+00    0.511E+01
DAV:  16    -0.142377462867E+04   -0.60556E+00   -0.98076E-01 15555   0.577E+00    0.664E+01
DAV:  17    -0.142376246889E+04    0.12160E-01   -0.24918E-01 15960   0.222E+00    0.672E+01
DAV:  18    -0.142377377168E+04   -0.11303E-01   -0.45593E-02 16740   0.800E-01    0.671E+01
DAV:  19    -0.142376890526E+04    0.48664E-02   -0.13895E-02 16740   0.391E-01    0.670E+01
DAV:  20    -0.142376672900E+04    0.21763E-02   -0.10018E-02 16455   0.424E-01    0.671E+01
DAV:  21    -0.142364511070E+04    0.12162E+00   -0.28154E-02 14910   0.798E-01    0.667E+01
DAV:  22    -0.142334742058E+04    0.29769E+00   -0.33421E-01 15300   0.282E+00    0.675E+01
DAV:  23    -0.142369955377E+04   -0.35213E+00   -0.13167E-01 16395   0.214E+00    0.693E+01
DAV:  24    -0.142453969320E+04   -0.84014E+00   -0.64160E-01 14970   0.401E+00    0.731E+01
DAV:  25    -0.142459303967E+04   -0.53346E-01   -0.14627E-01 16725   0.156E+00    0.749E+01
DAV:  26    -0.142488500549E+04   -0.29197E+00   -0.77118E-02 16470   0.999E-01    0.770E+01
DAV:  27    -0.142485031296E+04    0.34693E-01   -0.31931E-02 16590   0.801E-01    0.754E+01
DAV:  28    -0.142455000124E+04    0.30031E+00   -0.59389E-02 15045   0.875E-01    0.709E+01
DAV:  29    -0.142362100607E+04    0.92900E+00   -0.63774E-01 14880   0.276E+00    0.574E+01
DAV:  30    -0.142292390357E+04    0.69710E+00   -0.11650E+00 15705   0.358E+00    0.394E+01
DAV:  31    -0.142264801364E+04    0.27589E+00   -0.96099E-01 15900   0.380E+00    0.230E+01
DAV:  32    -0.142252052483E+04    0.12749E+00   -0.45712E-01 16470   0.266E+00    0.129E+01
DAV:  33    -0.142248302913E+04    0.37496E-01   -0.19700E-01 16740   0.187E+00    0.777E+00
DAV:  34    -0.142243728057E+04    0.45749E-01   -0.19260E-01 16095   0.230E+00    0.331E+00
DAV:  35    -0.142242908379E+04    0.81968E-02   -0.21963E-01 16110   0.343E+00    0.595E+00
DAV:  36    -0.142243249407E+04   -0.34103E-02   -0.68361E-02 16455   0.168E+00    0.640E+00
DAV:  37    -0.142242927189E+04    0.32222E-02   -0.16662E-02 16740   0.149E+00    0.530E+00
DAV:  38    -0.142243549180E+04   -0.62199E-02   -0.40725E-02 15705   0.229E+00    0.322E+00
DAV:  39    -0.142243402911E+04    0.14627E-02   -0.10771E-02 16590   0.609E-01    0.315E+00
DAV:  40    -0.142243277744E+04    0.12517E-02   -0.18735E-03 16740   0.246E-01    0.307E+00
DAV:  41    -0.142243275396E+04    0.23480E-04   -0.65711E-04 16005   0.277E-01    0.322E+00
DAV:  42    -0.142243149503E+04    0.12589E-02   -0.37512E-03 16140   0.551E-01    0.218E+00
DAV:  43    -0.142243149679E+04   -0.17623E-05   -0.36463E-03 16635   0.418E-01    0.152E+00
DAV:  44    -0.142243155729E+04   -0.60496E-04   -0.85733E-04 16725   0.175E-01    0.148E+00
DAV:  45    -0.142243137492E+04    0.18237E-03   -0.18651E-04 12960   0.782E-02    0.144E+00
DAV:  46    -0.142243134306E+04    0.31856E-04   -0.61601E-05  9450   0.539E-02    0.143E+00
DAV:  47    -0.142243074370E+04    0.59936E-03   -0.21126E-03 16185   0.317E-01    0.962E-01
DAV:  48    -0.142243019636E+04    0.54734E-03   -0.24936E-03 16740   0.274E-01    0.642E-01
DAV:  49    -0.142242982378E+04    0.37259E-03   -0.16860E-03 16740   0.349E-01    0.377E-01
DAV:  50    -0.142242976667E+04    0.57114E-04   -0.95367E-04 16740   0.227E-01    0.243E-01
DAV:  51    -0.142242973319E+04    0.33477E-04   -0.55398E-04 16620   0.215E-01    0.157E-01
DAV:  52    -0.142242995159E+04   -0.21840E-03   -0.24780E-03 16605   0.559E-01    0.418E-01
DAV:  53    -0.142242995601E+04   -0.44219E-05   -0.95906E-04 16605   0.178E-01    0.367E-01
DAV:  54    -0.142242994431E+04    0.11708E-04   -0.10136E-04 11910   0.616E-02    0.336E-01
DAV:  55    -0.142242985370E+04    0.90609E-04   -0.62676E-05  9165   0.824E-02    0.258E-01
DAV:  56    -0.142242977349E+04    0.80212E-04   -0.27737E-04 13065   0.105E-01    0.145E-01
DAV:  57    -0.142242976409E+04    0.93989E-05   -0.55515E-05  9015   0.579E-02    0.121E-01
DAV:  58    -0.142242976158E+04    0.25061E-05   -0.25169E-05  6045   0.351E-02
   1 F= -.14224298E+04 E0= -.14220843E+04  d E =-.690949E+00
 E-fermi :   3.8655
```

The root mean square force is 0.008 eV/Å. The levels within 0.45 eV of the Fermi level, measured from it, are:

```
(0, 0, 0.25): −0.449 −0.436 −0.380 −0.321 −0.285 −0.252 −0.208 −0.200 −0.163 −0.145 −0.143 −0.079 −0.072 −0.045 −0.041 0.023 0.077 0.088 0.090 0.199 0.251 0.251 0.337 0.372 0.406 0.436
(0, 0.333, −0.25): −0.413 −0.329 −0.326 −0.290 −0.254 −0.200 −0.199 −0.155 −0.149 −0.103 −0.058 −0.027 −0.016 −0.004 0.052 0.057 0.110 0.150 0.179 0.258 0.272 0.341 0.362 0.393 0.445
(0, 0.333, 0.25): −0.432 −0.427 −0.377 −0.346 −0.268 −0.252 −0.203 −0.187 −0.175 −0.153 −0.097 −0.092 −0.038 −0.016 −0.012 0.020 0.090 0.105 0.162 0.169 0.252 0.256 0.327 0.376 0.400 0.424 0.442
(0.333, −0.333, −0.25): −0.433 −0.404 −0.400 −0.335 −0.335 −0.273 −0.260 −0.217 −0.199 −0.174 −0.162 −0.102 −0.061 −0.021 0.009 0.016 0.042 0.092 0.106 0.200 0.253 0.269 0.287 0.343 0.357 0.398 0.409 0.443
(0.333, −0.333, 0.25): −0.426 −0.406 −0.344 −0.341 −0.319 −0.290 −0.283 −0.260 −0.230 −0.190 −0.164 −0.089 −0.034 −0.028 0.002 0.010 0.060 0.063 0.116 0.163 0.212 0.221 0.306 0.325 0.350 0.397 0.411
(0.333, 0, −0.25): −0.447 −0.435 −0.335 −0.330 −0.251 −0.250 −0.206 −0.186 −0.157 −0.154 −0.119 −0.103 −0.029 −0.006 0.014 0.027 0.036 0.072 0.180 0.240 0.262 0.291 0.353 0.355 0.396 0.422
(0.333, 0, 0.25): −0.443 −0.356 −0.340 −0.296 −0.280 −0.201 −0.180 −0.149 −0.143 −0.107 −0.104 −0.076 −0.027 −0.010 0.059 0.093 0.120 0.147 0.185 0.218 0.250 0.330 0.357 0.365 0.427
(0.333, 0.333, −0.25): −0.446 −0.417 −0.351 −0.344 −0.294 −0.250 −0.209 −0.185 −0.148 −0.146 −0.078 −0.057 −0.035 0.002 0.013 0.059 0.065 0.120 0.217 0.245 0.265 0.269 0.324 0.357 0.390 0.425 0.434 0.448
(0.333, 0.333, 0.25): −0.434 −0.426 −0.356 −0.338 −0.333 −0.315 −0.297 −0.248 −0.232 −0.174 −0.171 −0.142 −0.104 −0.081 −0.029 −0.003 0.044 0.049 0.120 0.193 0.234 0.241 0.272 0.290 0.318 0.419 0.435
```

With Gaussians of 0.15 eV this mesh has n = 30.0230 states per eV and spin, and its pairs of different states have the weight P = 844.4208 per eV².

As an example of the elements, these are the sizes in meV of pattern 1's ΔH among the levels nearest the Fermi level at (0, 0.333, −0.25), which lie at −0.058, −0.027, −0.016, −0.004, 0.052 and 0.057 eV:

```
Group 1
   1.30    2.05    0.79    0.64    1.43    1.54
   2.05    0.53    0.93    1.22    2.11    0.45
   0.79    0.93    0.61    2.48    1.37    1.33
   0.64    1.22    2.48    0.42    0.72    1.06
   1.43    2.11    1.37    0.72    1.67    1.50
   1.54    0.45    1.33    1.06    1.50    0.81
Group 2
   4.56    1.44    3.43    1.30    2.01    1.70
   1.44    2.57    2.43    2.02    1.66    1.69
   3.43    2.43    0.65    1.72    2.53    2.48
   1.30    2.02    1.72    3.31    3.70    0.28
   2.01    1.66    2.53    3.70    1.96    2.04
   1.70    1.69    2.48    0.28    2.04    0.73
Group 3
   0.14    2.84    2.68    2.79    1.45    2.27
   2.84    0.98    2.65    2.92    3.88    2.64
   2.68    2.65    7.19    1.42    1.22    3.84
   2.79    2.92    1.42    1.54    0.70    0.87
   1.45    3.88    1.22    0.70    0.61    0.48
   2.27    2.64    3.84    0.87    0.48    0.13
Group 4
   3.16    3.41    0.13    1.78    3.05    1.93
   3.41    0.40    4.23    1.88    3.13    0.67
   0.13    4.23    2.58    0.53    1.87    1.08
   1.78    1.88    0.53    1.46    2.78    2.13
   3.05    3.13    1.87    2.78    0.44    0.25
   1.93    0.67    1.08    2.13    0.25    2.85
Group 5
   1.09    2.19    4.28    2.40    1.83    0.77
   2.19    5.26    1.85    1.70    0.64    0.78
   4.28    1.85    0.11    1.18    1.19    1.05
   2.40    1.70    1.18    0.11    3.36    2.99
   1.83    0.64    1.19    3.36    3.35    3.26
   0.77    0.78    1.05    2.99    3.26    0.48
```

Pattern 1. VASP's last line for each group, forward and then reversed:

```
   1 F= -.14224271E+04 E0= -.14220810E+04  d E =-.692179E+00
   1 F= -.14224263E+04 E0= -.14220813E+04  d E =-.690075E+00
   1 F= -.14224141E+04 E0= -.14220668E+04  d E =-.694511E+00
   1 F= -.14224130E+04 E0= -.14220691E+04  d E =-.687790E+00
   1 F= -.14223861E+04 E0= -.14220407E+04  d E =-.690802E+00
   1 F= -.14223879E+04 E0= -.14220424E+04  d E =-.691043E+00
   1 F= -.14223648E+04 E0= -.14220188E+04  d E =-.691981E+00
   1 F= -.14223660E+04 E0= -.14220213E+04  d E =-.689543E+00
   1 F= -.14223208E+04 E0= -.14219777E+04  d E =-.686185E+00
   1 F= -.14223226E+04 E0= -.14219746E+04  d E =-.696135E+00
```

| Group | A² (meV) | DFT's work (meV) | S (meV²/eV²) | D (meV²) | Mean square (meV²) | Its λ |
| --- | --- | --- | --- | --- | --- | --- |
| 1 | 0.5163 | 6.30 | 1905.276 | 1.335 | 2.198 | 0.0650 |
| 2 | 1.1230 | 31.69 | 4313.627 | 4.675 | 5.081 | 0.1332 |
| 3 | 1.7611 | 85.27 | 5651.174 | 6.927 | 6.705 | 0.1219 |
| 4 | 1.9151 | 129.15 | 4926.911 | 5.149 | 5.790 | 0.1009 |
| 5 | 3.6564 | 214.80 | 5594.994 | 7.922 | 6.706 | 0.0614 |

Pattern 2. VASP's last line for each group, forward and then reversed:

```
   1 F= -.14224280E+04 E0= -.14220820E+04  d E =-.691969E+00
   1 F= -.14224274E+04 E0= -.14220823E+04  d E =-.690160E+00
   1 F= -.14224089E+04 E0= -.14220649E+04  d E =-.688012E+00
   1 F= -.14224101E+04 E0= -.14220634E+04  d E =-.693509E+00
   1 F= -.14223972E+04 E0= -.14220521E+04  d E =-.690269E+00
   1 F= -.14223967E+04 E0= -.14220510E+04  d E =-.691382E+00
   1 F= -.14223792E+04 E0= -.14220345E+04  d E =-.689373E+00
   1 F= -.14223764E+04 E0= -.14220301E+04  d E =-.692561E+00
   1 F= -.14223581E+04 E0= -.14220119E+04  d E =-.692305E+00
   1 F= -.14223578E+04 E0= -.14220131E+04  d E =-.689403E+00
```

| Group | A² (meV) | DFT's work (meV) | S (meV²/eV²) | D (meV²) | Mean square (meV²) | Its λ |
| --- | --- | --- | --- | --- | --- | --- |
| 1 | 0.3882 | 3.69 | 1463.612 | 1.011 | 1.687 | 0.0663 |
| 2 | 1.4830 | 38.27 | 5448.260 | 5.311 | 6.378 | 0.1266 |
| 3 | 1.4039 | 65.72 | 3411.122 | 4.346 | 4.058 | 0.0925 |
| 4 | 1.5692 | 103.04 | 4712.332 | 8.504 | 5.764 | 0.1225 |
| 5 | 2.4723 | 143.36 | 4625.283 | 5.274 | 5.463 | 0.0740 |

Here N = 2 × 16.5696 = 33.1392 per eV, which is kept at every width. Pattern 3 wasn't run to its end, and isn't used. Averaged over the patterns:

| Group | r | Frequency times √r (THz) | λ at 0.05 eV | λ at 0.1 eV | λ at 0.15 eV | λ at 0.2 eV | λ at 0.3 eV |
| --- | --- | --- | --- | --- | --- | --- | --- |
| 1 | 2.171 | 1.21 | 0.0718 | 0.0675 | 0.0656 | 0.0653 | 0.0642 |
| 2 | 1.126 | 1.82 | 0.1301 | 0.1313 | 0.1299 | 0.1281 | 0.1242 |
| 3 | 1.035 | 2.59 | 0.1149 | 0.1093 | 0.1072 | 0.1066 | 0.1073 |
| 4 | 0.993 | 3.50 | 0.1115 | 0.1122 | 0.1117 | 0.1119 | 0.1132 |
| 5 | 0.989 | 4.80 | 0.0678 | 0.0667 | 0.0677 | 0.0693 | 0.0707 |
| Sum |  |  | 0.4961 | 0.4870 | 0.4822 | 0.4812 | 0.4796 |

### The small supercell, of 34 atoms

Its vectors are 9.23, 11.33 and 11.37 Å long. The potential's phonons, in THz, are:

```
0.78 1.07 1.30 1.54 1.56 1.64 1.74 1.86 1.86 1.92 1.98 2.06 2.17 2.20 2.21 2.22
2.25 2.37 2.40 2.44 2.48 2.51 2.55 2.57 2.59 2.65 2.65 2.67 2.71 2.72 2.74 2.79
2.83 2.85 2.90 2.92 2.99 3.03 3.06 3.08 3.20 3.22 3.23 3.24 3.27 3.27 3.28 3.31
3.38 3.41 3.47 3.52 3.53 3.54 3.57 3.59 3.62 3.63 3.63 3.71 3.72 3.76 3.86 3.86
3.92 3.96 3.97 4.07 4.10 4.13 4.13 4.16 4.16 4.18 4.26 4.35 4.39 4.49 4.52 4.56
4.61 4.67 4.78 4.79 4.83 4.89 4.90 4.98 5.09 5.11 5.17 5.19 5.31 5.38 5.42 5.53
5.54 5.81 5.91
```

| Group | Modes | From (THz) | To (THz) | Geometric mean (THz) | Share on Zn | Share on Y | Share on Sn |
| --- | --- | --- | --- | --- | --- | --- | --- |
| 1 | 3 | 0.78 | 1.30 | 1.03 | 0.40 | 0.51 | 0.08 |
| 2 | 14 | 1.54 | 2.25 | 1.93 | 0.07 | 0.64 | 0.29 |
| 3 | 23 | 2.37 | 3.08 | 2.71 | 0.02 | 0.70 | 0.28 |
| 4 | 34 | 3.20 | 4.18 | 3.65 | 0.02 | 0.75 | 0.23 |
| 5 | 25 | 4.26 | 5.91 | 4.96 | 0.10 | 0.71 | 0.19 |

At rest, on a 3×3×3 mesh of 14 distinct wave vectors, VASP gave the lines below. Each batch of displaced runs had its own run at rest, so n and P can differ in their last digits from those shown.

```
       N       E                     dE             d eps       ncg     rms          rms(c)
DAV:   1    -0.711164568875E+03   -0.71116E+03   -0.10558E+01 11100   0.143E+01    0.744E+00
DAV:   2    -0.711184179827E+03   -0.19611E-01   -0.11661E+00 13200   0.912E+00    0.662E+00
DAV:   3    -0.711203538181E+03   -0.19358E-01   -0.25953E-01 13425   0.379E+00    0.391E+00
DAV:   4    -0.711223739950E+03   -0.20202E-01   -0.15873E-01 13350   0.190E+00    0.117E+00
DAV:   5    -0.711218101594E+03    0.56384E-02   -0.45043E-02 13335   0.177E+00    0.402E-01
DAV:   6    -0.711218381646E+03   -0.28005E-03   -0.98159E-03 13395   0.730E-01    0.168E-01
DAV:   7    -0.711218539494E+03   -0.15785E-03   -0.21860E-03 13440   0.350E-01    0.973E-02
DAV:   8    -0.711218564228E+03   -0.24734E-04   -0.67541E-04 13440   0.182E-01    0.654E-02
DAV:   9    -0.711218529561E+03    0.34668E-04   -0.28861E-04 13395   0.117E-01    0.153E-02
DAV:  10    -0.711218518936E+03    0.10624E-04   -0.69910E-05  8805   0.641E-02    0.904E-03
DAV:  11    -0.711218521597E+03   -0.26604E-05   -0.21787E-05  6630   0.378E-02
   1 F= -.71121852E+03 E0= -.71104709E+03  d E =-.342866E+00
 E-fermi :   3.8650
```

The root mean square force is 0.008 eV/Å. The levels within 0.45 eV of the Fermi level, measured from it, are:

```
Γ: −0.442 −0.401 −0.382 −0.345 −0.257 −0.213 −0.130 −0.085 −0.064 0.092 0.106 0.245 0.344 0.416 0.434
(0, 0, 0.333): −0.434 −0.387 −0.300 −0.175 −0.149 −0.096 −0.069 −0.047 0.087 0.140 0.275 0.355 0.436
(0, 0.333, −0.333): −0.399 −0.353 −0.304 −0.290 −0.259 −0.249 −0.163 −0.025 0.003 0.053 0.215 0.314 0.314 0.414
(0, 0.333, 0): −0.375 −0.300 −0.166 −0.148 −0.104 −0.089 −0.025 0.105 0.120 0.251 0.340 0.422
(0, 0.333, 0.333): −0.415 −0.346 −0.328 −0.317 −0.262 −0.177 −0.143 −0.018 0.001 0.060 0.245 0.281 0.327 0.447
(0.333, −0.333, −0.333): −0.442 −0.376 −0.262 −0.211 −0.148 −0.086 −0.048 0.014 0.076 0.193 0.257 0.336 0.417
(0.333, −0.333, 0): −0.442 −0.336 −0.262 −0.200 −0.158 −0.104 −0.016 0.019 0.057 0.166 0.263 0.335 0.400 0.433
(0.333, −0.333, 0.333): −0.407 −0.338 −0.279 −0.190 −0.158 −0.050 0.012 0.051 0.108 0.187 0.253 0.357 0.410
(0.333, 0, −0.333): −0.442 −0.336 −0.262 −0.200 −0.158 −0.104 −0.016 0.019 0.057 0.166 0.263 0.335 0.400 0.433
(0.333, 0, 0): −0.442 −0.376 −0.262 −0.211 −0.148 −0.086 −0.048 0.014 0.076 0.193 0.257 0.336 0.417
(0.333, 0, 0.333): −0.407 −0.338 −0.279 −0.190 −0.158 −0.050 0.012 0.051 0.108 0.187 0.253 0.357 0.410
(0.333, 0.333, −0.333): −0.422 −0.332 −0.271 −0.207 −0.158 −0.080 0.008 0.069 0.094 0.221 0.255 0.352 0.413 0.448
(0.333, 0.333, 0): −0.422 −0.332 −0.271 −0.207 −0.158 −0.080 0.008 0.069 0.094 0.221 0.255 0.352 0.413 0.448
(0.333, 0.333, 0.333): −0.342 −0.302 −0.214 −0.134 −0.084 −0.008 0.054 0.117 0.219 0.260 0.328 0.380
```

With Gaussians of 0.15 eV this mesh has n = 14.8909 states per eV and spin, and its pairs of different states have the weight P = 193.6549 per eV².

As an example of the elements, these are the sizes in meV of pattern 1's ΔH among the levels nearest the Fermi level at (0.333, −0.333, 0), which lie at −0.158, −0.104, −0.016, 0.019, 0.057 and 0.166 eV:

```
Group 1
   0.89    3.65    3.72    4.29    4.18    2.43
   3.65    3.80    2.71    2.73    1.43    2.26
   3.72    2.71    2.95    3.64    2.51    4.29
   4.29    2.73    3.64    0.40    2.17    3.39
   4.18    1.43    2.51    2.17    1.20    7.60
   2.43    2.26    4.29    3.39    7.60    5.50
Group 2
   4.34    1.43    2.97    2.46    3.13    2.98
   1.43    3.30    5.65    3.26    1.39    5.34
   2.97    5.65    1.78    3.80    1.75    5.54
   2.46    3.26    3.80    0.57    1.93    5.06
   3.13    1.39    1.75    1.93    3.78    2.98
   2.98    5.34    5.54    5.06    2.98    2.51
Group 3
   4.24    3.56    2.43    2.07    3.02    4.12
   3.56    0.68    0.79    1.81    0.50    5.65
   2.43    0.79    3.01    0.82    3.01    3.32
   2.07    1.81    0.82    5.36    0.36    5.50
   3.02    0.50    3.01    0.36    8.56    3.05
   4.12    5.65    3.32    5.50    3.05    2.23
Group 4
   7.87    2.90    3.53    1.89    6.72    5.51
   2.90    5.58    2.48    5.05    6.87    1.21
   3.53    2.48    0.78    1.88    3.13    1.95
   1.89    5.05    1.88    3.00    5.09    0.77
   6.72    6.87    3.13    5.09    4.43    2.24
   5.51    1.21    1.95    0.77    2.24    4.02
Group 5
   3.88    3.27    4.42    4.11    3.29    2.42
   3.27    4.22    2.27    2.58    4.10    2.36
   4.42    2.27    1.03    1.65    1.94    1.93
   4.11    2.58    1.65    0.33    2.85    2.00
   3.29    4.10    1.94    2.85    4.82    4.00
   2.42    2.36    1.93    2.00    4.00    7.08
```

Pattern 1. VASP's last line for each group, forward and then reversed:

```
   1 F= -.71121375E+03 E0= -.71104427E+03  d E =-.338949E+00
   1 F= -.71121447E+03 E0= -.71104122E+03  d E =-.346502E+00
   1 F= -.71120722E+03 E0= -.71103644E+03  d E =-.341557E+00
   1 F= -.71120748E+03 E0= -.71103530E+03  d E =-.344365E+00
   1 F= -.71119268E+03 E0= -.71102179E+03  d E =-.341777E+00
   1 F= -.71119451E+03 E0= -.71102243E+03  d E =-.344172E+00
   1 F= -.71117541E+03 E0= -.71100240E+03  d E =-.346015E+00
   1 F= -.71117741E+03 E0= -.71100757E+03  d E =-.339672E+00
   1 F= -.71118110E+03 E0= -.71100965E+03  d E =-.342894E+00
   1 F= -.71117797E+03 E0= -.71100665E+03  d E =-.342630E+00
```

| Group | A² (meV) | DFT's work (meV) | S (meV²/eV²) | D (meV²) | Mean square (meV²) | Its λ |
| --- | --- | --- | --- | --- | --- | --- |
| 1 | 1.7842 | 9.09 | 2337.824 | 22.700 | 13.418 | 0.0703 |
| 2 | 1.3463 | 22.72 | 1948.561 | 9.058 | 9.935 | 0.1032 |
| 3 | 2.1893 | 50.46 | 2303.896 | 15.067 | 12.298 | 0.0919 |
| 4 | 2.4345 | 84.76 | 3098.847 | 19.878 | 16.492 | 0.1113 |
| 5 | 3.1946 | 77.99 | 2025.938 | 13.717 | 10.873 | 0.0570 |

Pattern 2. VASP's last line for each group, forward and then reversed:

```
   1 F= -.71121788E+03 E0= -.71104592E+03  d E =-.343920E+00
   1 F= -.71121646E+03 E0= -.71104551E+03  d E =-.341910E+00
   1 F= -.71120359E+03 E0= -.71103287E+03  d E =-.341448E+00
   1 F= -.71120603E+03 E0= -.71103364E+03  d E =-.344774E+00
   1 F= -.71119622E+03 E0= -.71102424E+03  d E =-.343961E+00
   1 F= -.71119519E+03 E0= -.71102421E+03  d E =-.341959E+00
   1 F= -.71119255E+03 E0= -.71102203E+03  d E =-.341048E+00
   1 F= -.71119336E+03 E0= -.71102107E+03  d E =-.344579E+00
   1 F= -.71117452E+03 E0= -.71100297E+03  d E =-.343091E+00
   1 F= -.71117467E+03 E0= -.71100326E+03  d E =-.342814E+00
```

| Group | A² (meV) | DFT's work (meV) | S (meV²/eV²) | D (meV²) | Mean square (meV²) | Its λ |
| --- | --- | --- | --- | --- | --- | --- |
| 1 | 0.4744 | 2.61 | 573.522 | 4.443 | 3.149 | 0.0620 |
| 2 | 1.6428 | 27.95 | 2127.422 | 10.176 | 10.883 | 0.0927 |
| 3 | 2.0077 | 46.33 | 2180.231 | 12.661 | 11.436 | 0.0932 |
| 4 | 1.5012 | 51.41 | 1729.653 | 8.035 | 8.818 | 0.0965 |
| 5 | 3.5459 | 88.00 | 2109.606 | 12.092 | 11.045 | 0.0521 |

Pattern 3. VASP's last line for each group, forward and then reversed:

```
   1 F= -.71121738E+03 E0= -.71104566E+03  d E =-.343428E+00
   1 F= -.71121787E+03 E0= -.71104666E+03  d E =-.342421E+00
   1 F= -.71120804E+03 E0= -.71103585E+03  d E =-.344391E+00
   1 F= -.71120713E+03 E0= -.71103654E+03  d E =-.341172E+00
   1 F= -.71119372E+03 E0= -.71102302E+03  d E =-.341401E+00
   1 F= -.71119337E+03 E0= -.71102107E+03  d E =-.344611E+00
   1 F= -.71120157E+03 E0= -.71103093E+03  d E =-.341291E+00
   1 F= -.71120169E+03 E0= -.71102956E+03  d E =-.344269E+00
   1 F= -.71116607E+03 E0= -.71099560E+03  d E =-.340951E+00
   1 F= -.71116884E+03 E0= -.71099652E+03  d E =-.344639E+00
```

| Group | A² (meV) | DFT's work (meV) | S (meV²/eV²) | D (meV²) | Mean square (meV²) | Its λ |
| --- | --- | --- | --- | --- | --- | --- |
| 1 | 0.3258 | 1.74 | 484.074 | 3.074 | 2.572 | 0.0738 |
| 2 | 1.3957 | 22.12 | 2886.684 | 15.126 | 14.934 | 0.1497 |
| 3 | 2.1244 | 50.40 | 2174.312 | 13.438 | 11.507 | 0.0887 |
| 4 | 1.0061 | 34.00 | 1501.700 | 8.485 | 7.847 | 0.1282 |
| 5 | 4.0798 | 102.09 | 2030.961 | 9.970 | 10.422 | 0.0428 |

Here N = 1 × 16.5696 = 16.5696 per eV, which is kept at every width. Averaged over the patterns:

| Group | r | Frequency times √r (THz) | λ at 0.05 eV | λ at 0.1 eV | λ at 0.15 eV | λ at 0.2 eV | λ at 0.3 eV |
| --- | --- | --- | --- | --- | --- | --- | --- |
| 1 | 1.773 | 1.37 | 0.0705 | 0.0720 | 0.0687 | 0.0669 | 0.0661 |
| 2 | 1.184 | 2.10 | 0.1010 | 0.1131 | 0.1152 | 0.1171 | 0.1197 |
| 3 | 1.012 | 2.73 | 0.0972 | 0.0906 | 0.0913 | 0.0941 | 0.0987 |
| 4 | 1.008 | 3.67 | 0.1108 | 0.1136 | 0.1120 | 0.1111 | 0.1118 |
| 5 | 0.990 | 4.93 | 0.0489 | 0.0498 | 0.0506 | 0.0517 | 0.0532 |
| Sum |  |  | 0.4285 | 0.4391 | 0.4378 | 0.4409 | 0.4495 |

### The coupling and the temperature

| Gaussians' width (eV) | States per eV and atom at the Fermi level | λ in 68 atoms, at a fixed density of states | λ in 34 atoms, at a fixed density of states |
| --- | --- | --- | --- |
| 0.05 | 0.9747 | 0.496 | 0.428 |
| 0.1 | 0.9025 | 0.487 | 0.439 |
| 0.15 | 0.8808 | 0.482 | 0.438 |
| 0.2 | 0.8765 | 0.481 | 0.441 |
| 0.3 | 0.8940 | 0.480 | 0.449 |

The main supercell's patterns give 0.482 and 0.482 at 0.15 eV, and their mean is λ = 0.482. Each group's standard deviation over the patterns, as a share of its mean and pooled over the supercells, is 0.07, 0.22, 0.11, 0.14 and 0.14. Times its part of λ and over √2, these give 0.0034, 0.0198, 0.0086, 0.0111 and 0.0067, which in quadrature are the sampling error. The other errors are the difference from the smaller supercell, the average's largest change over the widths at which its mesh keeps half its density of states, and the density of states' error, given above:

| Sampling | Difference from the smaller cell, its sampling included | Gaussians' width in the average | In the density of states | In quadrature |
| --- | --- | --- | --- | --- |
| 0.025 | 0.044 | 0.014 | 0.006 | 0.053 |

At 47.99 K for each THz the groups' frequencies are 58, 87, 124, 168 and 230 K. Weighted by their parts of λ, their logarithmic mean is ω_log = 119 K and their root mean square is ω₂ = 141 K.

Allen and Dynes's formula is Tc = f₁ f₂ (ω_log/1.2) exp[−1.04 (1 + λ)/(λ − μ* (1 + 0.62 λ))], with f₁ = [1 + (λ/(2.46 (1 + 3.8 μ*)))^(3/2)]^(1/3) and f₂ = 1 + (ω₂/ω_log − 1) λ²/(λ² + (1.82 (1 + 6.3 μ*) ω₂/ω_log)²). It is zero where the denominator isn't positive. For μ* = 0.1 the denominator is 0.352, f₁ = 1.018 and f₂ = 1.003. In K, at λ and at the two ends of its bar:

| Coulomb repulsion μ*, a setting | At λ = 0.48 | At λ = 0.43 | At λ = 0.54 |
| --- | --- | --- | --- |
| 0 | 4.2 | 3.2 | 5.3 |
| 0.1 | 1.3 | 0.74 | 1.9 |
| 0.13 | 0.74 | 0.36 | 1.2 |
| 0.16 | 0.37 | 0.14 | 0.71 |

The electrons' heat capacity is γT, with γ = (π²k²/3) × 0.9747 per eV and atom × (1 + λ) = 3.405 mJ/K² for a mole of atoms.

The density's relative error, 0.012, moves both factors, and λ's other errors come to 0.053, so γ's bar is 2.297 × √(0.053² + [0.012 × (1 + 2λ)]²) = 0.133 mJ/K². The smaller supercell has ω_log = 127 K.

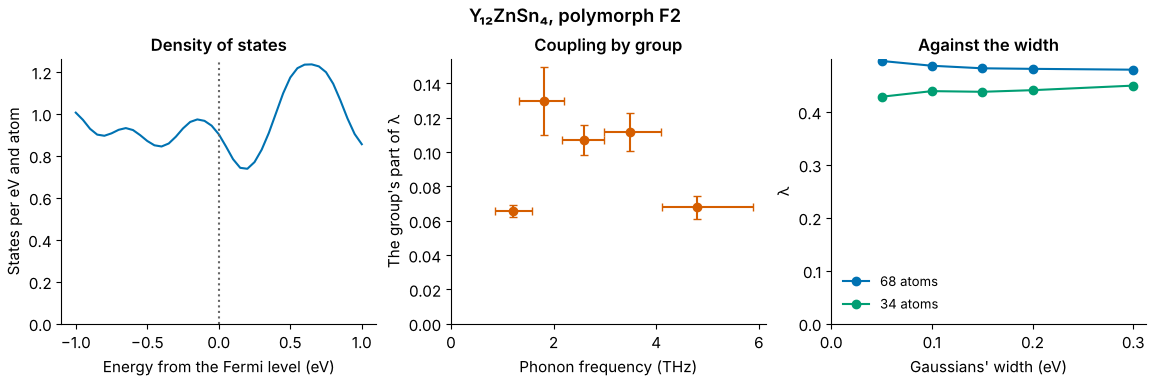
The density of states of both spins, with Gaussians of 0.1 eV (left). Each group of phonons' part of the coupling λ in the main supercell, with its range of frequencies and its sampling error (middle). The whole of λ against the width of the Gaussians that stand for the Fermi surface, at a fixed density of states (right).

### Limits

The main supercell holds 2 of the phonons' wave vectors, and the smaller one Γ alone. In the smaller one, pairs of different states have 87% of the weight, against 94% in the main one, and the states' own shifts stand in for the rest.

The Coulomb repulsion μ* wasn't calculated, so the temperature is given for several settings, and always with the same mean phonon.

Every mode takes its group's mean correction to the stiffness, though the coupling itself softens the modes that couple most. Using the mean therefore tends to underestimate λ, which no bar covers.

The theory is isotropic and harmonic. Spin polarisation, spin fluctuations and spin–orbit coupling are left out, and no bar covers those or the functional's error.

Relaxed in PET-MAD the atoms moved by up to 0.19 Å, so its curvatures were taken at DFT's positions.

### Wall time and hardware

Phonons by finite displacements in PET-MAD, supercells of 68 and 34 atoms: 94 s of wall time on 16 virtual x86-64 CPUs (AMD EPYC), loading included
VASP, r²SCAN+rVV10, 34 atoms on 88 wave vectors: 8922 s of wall time on 60 virtual x86-64 CPUs
VASP, r²SCAN+rVV10, displaced supercell of 68 atoms on 9 wave vectors: a median of 2118 s of wall time each over 20 runs, on 60 virtual x86-64 CPUs
VASP, r²SCAN+rVV10, displaced supercell of 34 atoms on 14 wave vectors: a median of 472 s of wall time each over 30 runs, on 60 virtual x86-64 CPUs
